# Infrared spectrum and reflectivity: Ba5Eu2Se4O16, polymorph S1

The nominal charges in Ba5Eu2Se4O16 are Ba +2, Eu +3, Se +4 and O -2.

## The lines

A vibration absorbs infrared light if it moves charge. Its dipole p is the sum over the atoms of the Born charge times the mass-weighted eigenvector over the root of the mass. The modes are from r²SCAN+rVV10 with a Hubbard U of 3.59 eV on Eu and the Born charges from HSE06, both in our DFT code. A line's strength, averaged over directions, is 974.88 |p|² in km/mol of cells, with p in e/√amu. For the strongest, at 684 cm⁻¹ (B), that is 974.88 × 3.67735 = 3585.0 km/mol, or 1792.5 for each of the cell's 2 formula units.

The log of the vibrations tells of the spins and the U.

| cm⁻¹ | µm | Symmetry | Strength (km/mol per formula unit) | Share of all (%) | Share along x, y, z (%) | Kinetic energy and motion |
| --- | --- | --- | --- | --- | --- | --- |
| 36.3 | 275.2 | A (∥ b) | 0.929 | 0.0 | 0 100 0 | Ba 53%, O 32% |
| 47.3 | 211.5 | B (⊥ b) | 26.7 | 0.2 | 100 0 0 | Ba 48%, O 24%, Eu 19% |
| 50.8 | 196.8 | A (∥ b) | 0.848 | 0.0 | 0 100 0 | Ba 51%, Se 28%, O 19% |
| 54.1 | 184.8 | B (⊥ b) | 2.22 | 0.0 | 86 0 14 | Ba 64%, Se 21% |
| 56.3 | 177.7 | A (∥ b) | 15.1 | 0.1 | 0 100 0 | Ba 65%, O 16% |
| 58.1 | 172.2 | B (⊥ b) | 2.84 | 0.0 | 93 0 7 | Ba 72% |
| 58.3 | 171.6 | A (∥ b) | 35.1 | 0.2 | 0 100 0 | Ba 55%, Se 18%, O 18% |
| 60.7 | 164.9 | B (⊥ b) | 0.162 | 0.0 | 99 0 1 | Ba 57%, O 28% |
| 64.8 | 154.3 | A (∥ b) | 10.5 | 0.1 | 0 100 0 | Ba 81% |
| 65.9 | 151.7 | A (∥ b) | 0.0023 | 0.0 | 0 100 0 | Ba 76% |
| 67.0 | 149.3 | A (∥ b) | 1.17 | 0.0 | 0 100 0 | Ba 78% |
| 68.0 | 147.1 | B (⊥ b) | 1.27 | 0.0 | 56 0 44 | Ba 79% |
| 69.0 | 144.9 | B (⊥ b) | 16.2 | 0.1 | 80 0 20 | Ba 79% |
| 73.3 | 136.4 | A (∥ b) | 12.3 | 0.1 | 0 100 0 | Ba 72% |
| 74.4 | 134.5 | A (∥ b) | 0.0365 | 0.0 | 0 100 0 | Ba 61%, O 16% |
| 74.9 | 133.4 | B (⊥ b) | 0.244 | 0.0 | 51 0 49 | Ba 73% |
| 78.2 | 127.9 | A (∥ b) | 2.35 | 0.0 | 0 100 0 | Ba 66%, O 20% |
| 78.4 | 127.6 | B (⊥ b) | 15.3 | 0.1 | 100 0 0 | Ba 64%, Eu 16% |
| 80.2 | 124.7 | B (⊥ b) | 4.91 | 0.0 | 50 0 50 | Ba 70% |
| 82.5 | 121.3 | A (∥ b) | 1.37 | 0.0 | 0 100 0 | Ba 56%, Se 21%, O 17% |
| 82.9 | 120.7 | B (⊥ b) | 15.0 | 0.1 | 100 0 0 | Ba 61%, O 16%, Se 15% |
| 83.4 | 119.9 | A (∥ b) | 0.889 | 0.0 | 0 100 0 | O 34%, Ba 28%, Se 20% |
| 85.4 | 117.1 | B (⊥ b) | 3.18 | 0.0 | 99 0 1 | Ba 34%, Se 30%, O 20% |
| 87.5 | 114.3 | A (∥ b) | 0.0815 | 0.0 | 0 100 0 | Ba 48%, Se 21%, O 18% |
| 88.2 | 113.4 | B (⊥ b) | 18.8 | 0.1 | 92 0 8 | Ba 63%, Se 17% |
| 90.9 | 110.0 | B (⊥ b) | 37.4 | 0.2 | 95 0 5 | O 40%, Se 35%, Ba 21%; shifts SeO₃ groups |
| 91.2 | 109.6 | A (∥ b) | 5.22 | 0.0 | 0 100 0 | Ba 66%, O 19% |
| 93.1 | 107.4 | A (∥ b) | 0.364 | 0.0 | 0 100 0 | Ba 60%, O 21% |
| 95.8 | 104.3 | B (⊥ b) | 26.9 | 0.2 | 92 0 8 | Se 35%, Ba 32%, O 28%; shifts SeO₃ groups |
| 97.5 | 102.6 | A (∥ b) | 0.106 | 0.0 | 0 100 0 | O 33%, Ba 24%, Se 22% |
| 98.7 | 101.3 | B (⊥ b) | 179 | 1.1 | 4 0 96 | Ba 46%, Eu 22%, Se 19% |
| 99.7 | 100.3 | A (∥ b) | 9.07 | 0.1 | 0 100 0 | Eu 30%, Se 27%, O 27% |
| 101.8 | 98.2 | B (⊥ b) | 6.23 | 0.0 | 92 0 8 | Ba 51%, O 25% |
| 103.9 | 96.2 | A (∥ b) | 0.0233 | 0.0 | 0 100 0 | Eu 59%, Se 16% |
| 104.8 | 95.4 | B (⊥ b) | 23.5 | 0.1 | 78 0 22 | Ba 50%, Se 23%, O 21% |
| 107.5 | 93.0 | A (∥ b) | 0.882 | 0.0 | 0 100 0 | Ba 45%, Eu 34%, O 16% |
| 109.3 | 91.5 | A (∥ b) | 0.296 | 0.0 | 0 100 0 | Eu 58%, Ba 26% |
| 109.9 | 91.0 | B (⊥ b) | 27.6 | 0.2 | 11 0 89 | Ba 45%, Eu 31%, O 16% |
| 111.8 | 89.5 | A (∥ b) | 0.197 | 0.0 | 0 100 0 | Ba 46%, Eu 37% |
| 116.4 | 85.9 | A (∥ b) | 21.7 | 0.1 | 0 100 0 | Eu 34%, Ba 26%, Se 25% |
| 117.1 | 85.4 | B (⊥ b) | 7.79 | 0.0 | 3 0 97 | Ba 39%, O 39%, Se 19% |
| 118.3 | 84.5 | B (⊥ b) | 56.3 | 0.3 | 63 0 37 | Ba 37%, O 31%, Se 30% |
| 119.0 | 84.0 | A (∥ b) | 32.6 | 0.2 | 0 100 0 | Ba 44%, Se 28%, O 22% |
| 125.7 | 79.5 | B (⊥ b) | 201 | 1.2 | 100 0 0 | Ba 45%, Se 27%, O 23% |
| 126.0 | 79.3 | A (∥ b) | 137 | 0.8 | 0 100 0 | Ba 33%, O 31%, Se 29% |
| 129.2 | 77.4 | A (∥ b) | 92.8 | 0.6 | 0 100 0 | Se 42%, O 27%, Ba 27%; shifts SeO₃ groups |
| 131.6 | 76.0 | A (∥ b) | 70.6 | 0.4 | 0 100 0 | O 38%, Se 33%, Ba 24%; shifts SeO₃ groups |
| 134.5 | 74.4 | B (⊥ b) | 32.5 | 0.2 | 100 0 0 | Se 43%, O 30%, Ba 23%; shifts SeO₃ groups |
| 136.2 | 73.4 | A (∥ b) | 63.7 | 0.4 | 0 100 0 | O 51%, Se 26%, Ba 18% |
| 137.2 | 72.9 | B (⊥ b) | 8.55 | 0.1 | 97 0 3 | O 40%, Se 31%, Ba 27% |
| 138.8 | 72.0 | B (⊥ b) | 15.2 | 0.1 | 49 0 51 | Se 41%, O 35%, Ba 15%; shifts SeO₃ groups |
| 142.4 | 70.2 | A (∥ b) | 33.4 | 0.2 | 0 100 0 | O 66%, Se 16% |
| 143.6 | 69.7 | B (⊥ b) | 112 | 0.7 | 9 0 91 | O 44%, Se 39% |
| 144.3 | 69.3 | A (∥ b) | 14.6 | 0.1 | 0 100 0 | O 40%, Se 37%, Ba 21% |
| 145.3 | 68.8 | B (⊥ b) | 159 | 1.0 | 0 0 100 | O 51%, Eu 24% |
| 148.0 | 67.6 | B (⊥ b) | 23.6 | 0.1 | 45 0 55 | O 54%, Se 31% |
| 150.5 | 66.4 | A (∥ b) | 0.0016 | 0.0 | 0 100 0 | O 51%, Se 31%, Ba 17% |
| 151.9 | 65.8 | B (⊥ b) | 32.7 | 0.2 | 16 0 84 | O 50%, Se 32%, Ba 15%; shifts SeO₃ groups |
| 153.0 | 65.4 | A (∥ b) | 7.55 | 0.0 | 0 100 0 | O 66%, Se 19% |
| 154.1 | 64.9 | A (∥ b) | 2.85 | 0.0 | 0 100 0 | O 44%, Se 42% |
| 156.8 | 63.8 | B (⊥ b) | 25.6 | 0.2 | 19 0 81 | O 52%, Se 26% |
| 157.4 | 63.5 | B (⊥ b) | 66.8 | 0.4 | 44 0 56 | O 60%, Eu 21%, Ba 15% |
| 160.9 | 62.2 | A (∥ b) | 0.352 | 0.0 | 0 100 0 | O 65%, Se 21% |
| 161.9 | 61.8 | B (⊥ b) | 37.1 | 0.2 | 33 0 67 | Eu 44%, O 28%, Ba 20% |
| 162.5 | 61.5 | A (∥ b) | 2.45 | 0.0 | 0 100 0 | O 74% |
| 165.4 | 60.5 | B (⊥ b) | 22.5 | 0.1 | 24 0 76 | O 60%, Ba 23%, Se 16% |
| 166.3 | 60.1 | A (∥ b) | 0.135 | 0.0 | 0 100 0 | O 56%, Se 18%, Eu 15% |
| 167.0 | 59.9 | B (⊥ b) | 41.3 | 0.3 | 28 0 72 | O 63% |
| 171.5 | 58.3 | B (⊥ b) | 116 | 0.7 | 14 0 86 | O 44%, Eu 41% |
| 173.3 | 57.7 | A (∥ b) | 10.3 | 0.1 | 0 100 0 | O 75%; turns SeO₃ groups |
| 174.9 | 57.2 | B (⊥ b) | 32.0 | 0.2 | 53 0 47 | O 81%; turns SeO₃ groups |
| 179.6 | 55.7 | B (⊥ b) | 24.5 | 0.2 | 98 0 2 | O 50%, Eu 25%, Se 20% |
| 184.7 | 54.1 | B (⊥ b) | 22.6 | 0.1 | 14 0 86 | O 66%, Se 15%; turns SeO₃ groups |
| 184.8 | 54.1 | A (∥ b) | 0.486 | 0.0 | 0 100 0 | O 74%; turns SeO₃ groups |
| 187.0 | 53.5 | A (∥ b) | 144 | 0.9 | 0 100 0 | O 43%, Se 25%, Eu 22% |
| 189.3 | 52.8 | A (∥ b) | 14.3 | 0.1 | 0 100 0 | O 70% |
| 191.8 | 52.1 | B (⊥ b) | 5.69 | 0.0 | 83 0 17 | Eu 44%, O 28%, Se 16% |
| 195.4 | 51.2 | A (∥ b) | 14.0 | 0.1 | 0 100 0 | O 62%, Eu 24% |
| 201.1 | 49.7 | A (∥ b) | 59.3 | 0.4 | 0 100 0 | O 49%, Eu 22%, Se 21% |
| 201.3 | 49.7 | B (⊥ b) | 90.5 | 0.6 | 100 0 0 | O 71%, Se 20%; turns SeO₃ groups |
| 202.5 | 49.4 | A (∥ b) | 17.6 | 0.1 | 0 100 0 | O 80%; turns SeO₃ groups |
| 206.7 | 48.4 | B (⊥ b) | 42.5 | 0.3 | 100 0 0 | O 84%; turns SeO₃ groups |
| 206.9 | 48.3 | A (∥ b) | 770 | 4.7 | 0 100 0 | O 74%, Eu 20% |
| 212.2 | 47.1 | B (⊥ b) | 620 | 3.8 | 99 0 1 | O 84% |
| 215.1 | 46.5 | B (⊥ b) | 25.1 | 0.2 | 73 0 27 | O 80% |
| 216.9 | 46.1 | B (⊥ b) | 203 | 1.2 | 100 0 0 | O 88% |
| 219.8 | 45.5 | A (∥ b) | 113 | 0.7 | 0 100 0 | O 85% |
| 222.0 | 45.0 | B (⊥ b) | 14.2 | 0.1 | 73 0 27 | O 83% |
| 226.3 | 44.2 | A (∥ b) | 24.8 | 0.2 | 0 100 0 | O 87%; turns SeO₃ groups |
| 227.6 | 43.9 | B (⊥ b) | 8.94 | 0.1 | 87 0 13 | O 89% |
| 233.1 | 42.9 | A (∥ b) | 1.05 | 0.0 | 0 100 0 | O 92% |
| 234.0 | 42.7 | A (∥ b) | 67.5 | 0.4 | 0 100 0 | O 85% |
| 234.4 | 42.7 | B (⊥ b) | 137 | 0.8 | 99 0 1 | O 89% |
| 237.3 | 42.1 | B (⊥ b) | 186 | 1.1 | 27 0 73 | O 70%, Se 20% |
| 238.0 | 42.0 | A (∥ b) | 17.1 | 0.1 | 0 100 0 | O 82% |
| 244.8 | 40.8 | A (∥ b) | 149 | 0.9 | 0 100 0 | O 79%; turns SeO₃ groups |
| 251.3 | 39.8 | B (⊥ b) | 17.9 | 0.1 | 10 0 90 | O 81%, Se 15% |
| 253.4 | 39.5 | A (∥ b) | 0.133 | 0.0 | 0 100 0 | O 82% |
| 271.3 | 36.9 | A (∥ b) | 10.5 | 0.1 | 0 100 0 | O 90% |
| 285.9 | 35.0 | B (⊥ b) | 4.39 | 0.0 | 74 0 26 | O 81% |
| 300.3 | 33.3 | B (⊥ b) | 157 | 1.0 | 10 0 90 | O 80% |
| 321.8 | 31.1 | B (⊥ b) | 952 | 5.8 | 8 0 92 | O 87% |
| 341.3 | 29.3 | A (∥ b) | 20.5 | 0.1 | 0 100 0 | O 97% |
| 344.0 | 29.1 | A (∥ b) | 106 | 0.6 | 0 100 0 | O 95%; stretches Eu–O |
| 353.7 | 28.3 | B (⊥ b) | 150 | 0.9 | 97 0 3 | O 94%; stretches Eu–O |
| 355.0 | 28.2 | B (⊥ b) | 167 | 1.0 | 94 0 6 | O 93%; stretches Eu–O |
| 355.4 | 28.1 | A (∥ b) | 147 | 0.9 | 0 100 0 | O 89%; bends SeO₃ groups |
| 359.2 | 27.8 | A (∥ b) | 446 | 2.7 | 0 100 0 | O 90%; bends SeO₃ groups |
| 362.0 | 27.6 | B (⊥ b) | 14.0 | 0.1 | 90 0 10 | O 90%; bends SeO₃ groups |
| 369.4 | 27.1 | A (∥ b) | 393 | 2.4 | 0 100 0 | O 93%; stretches Eu–O |
| 378.2 | 26.4 | A (∥ b) | 91.9 | 0.6 | 0 100 0 | O 91%; bends SeO₃ groups |
| 378.2 | 26.4 | B (⊥ b) | 11.0 | 0.1 | 26 0 74 | O 88%; bends SeO₃ groups |
| 379.2 | 26.4 | B (⊥ b) | 37.3 | 0.2 | 65 0 35 | O 93%; bends SeO₃ groups |
| 381.0 | 26.2 | A (∥ b) | 87.6 | 0.5 | 0 100 0 | O 91%; bends SeO₃ groups |
| 383.3 | 26.1 | A (∥ b) | 207 | 1.3 | 0 100 0 | O 91%; bends SeO₃ groups |
| 384.4 | 26.0 | A (∥ b) | 0.437 | 0.0 | 0 100 0 | O 92%; bends SeO₃ groups |
| 386.6 | 25.9 | B (⊥ b) | 0.992 | 0.0 | 51 0 49 | O 91%; bends SeO₃ groups |
| 388.5 | 25.7 | B (⊥ b) | 83.4 | 0.5 | 99 0 1 | O 88%; bends SeO₃ groups |
| 388.9 | 25.7 | A (∥ b) | 7.75 | 0.0 | 0 100 0 | O 93%; bends SeO₃ groups |
| 390.1 | 25.6 | B (⊥ b) | 3.98 | 0.0 | 82 0 18 | O 92%; bends SeO₃ groups |
| 395.1 | 25.3 | A (∥ b) | 27.9 | 0.2 | 0 100 0 | O 95%; stretches Eu–O |
| 396.3 | 25.2 | B (⊥ b) | 364 | 2.2 | 98 0 2 | O 90%; bends SeO₃ groups |
| 398.8 | 25.1 | A (∥ b) | 8.50 | 0.1 | 0 100 0 | O 92%; bends SeO₃ groups |
| 401.9 | 24.9 | B (⊥ b) | 1013 | 6.2 | 99 0 1 | O 94%; stretches Eu–O |
| 428.7 | 23.3 | A (∥ b) | 0.0063 | 0.0 | 0 100 0 | O 79%, Se 21%; bends SeO₃ groups |
| 431.6 | 23.2 | B (⊥ b) | 248 | 1.5 | 74 0 26 | O 77%, Se 22%; bends SeO₃ groups |
| 432.9 | 23.1 | A (∥ b) | 46.1 | 0.3 | 0 100 0 | O 78%, Se 22%; bends SeO₃ groups |
| 440.2 | 22.7 | B (⊥ b) | 1.70 | 0.0 | 55 0 45 | O 82%, Se 18%; bends SeO₃ groups |
| 441.8 | 22.6 | B (⊥ b) | 38.2 | 0.2 | 1 0 99 | O 80%, Se 19%; bends SeO₃ groups |
| 442.7 | 22.6 | A (∥ b) | 185 | 1.1 | 0 100 0 | O 81%, Se 19%; bends SeO₃ groups |
| 448.5 | 22.3 | B (⊥ b) | 17.4 | 0.1 | 15 0 85 | O 83%, Se 17%; bends SeO₃ groups |
| 449.3 | 22.3 | A (∥ b) | 42.5 | 0.3 | 0 100 0 | O 82%, Se 17%; bends SeO₃ groups |
| 518.2 | 19.3 | B (⊥ b) | 0.666 | 0.0 | 53 0 47 | O 98%; stretches Eu–O |
| 551.2 | 18.1 | A (∥ b) | 38.2 | 0.2 | 0 100 0 | O 98%; stretches Eu–O |
| 580.8 | 17.2 | B (⊥ b) | 0.412 | 0.0 | 12 0 88 | O 98%; stretches Eu–O |
| 682.2 | 14.7 | A (∥ b) | 3.86 | 0.0 | 0 100 0 | O 83%, Se 17%; stretches Se–O out of phase |
| 684.3 | 14.6 | B (⊥ b) | 1792 | 11.0 | 26 0 74 | O 83%, Se 17%; stretches Se–O out of phase |
| 693.8 | 14.4 | B (⊥ b) | 588 | 3.6 | 4 0 96 | O 83%, Se 17%; stretches Se–O out of phase |
| 695.9 | 14.4 | A (∥ b) | 9.67 | 0.1 | 0 100 0 | O 83%, Se 17%; stretches Se–O out of phase |
| 709.5 | 14.1 | A (∥ b) | 966 | 5.9 | 0 100 0 | O 84%, Se 16%; stretches Se–O out of phase |
| 716.8 | 14.0 | B (⊥ b) | 165 | 1.0 | 100 0 0 | O 85%; stretches Se–O out of phase |
| 721.5 | 13.9 | B (⊥ b) | 7.63 | 0.0 | 37 0 63 | O 85%; stretches Se–O out of phase |
| 723.4 | 13.8 | B (⊥ b) | 651 | 4.0 | 99 0 1 | O 83%, Se 17%; stretches Se–O out of phase |
| 727.8 | 13.7 | A (∥ b) | 283 | 1.7 | 0 100 0 | O 83%, Se 17%; stretches Se–O out of phase |
| 734.4 | 13.6 | A (∥ b) | 146 | 0.9 | 0 100 0 | O 82%, Se 17%; stretches Se–O out of phase |
| 740.8 | 13.5 | B (⊥ b) | 381 | 2.3 | 93 0 7 | O 83%, Se 17%; stretches Se–O |
| 741.7 | 13.5 | B (⊥ b) | 21.8 | 0.1 | 17 0 83 | O 83%, Se 17%; stretches Se–O out of phase |
| 746.3 | 13.4 | A (∥ b) | 150 | 0.9 | 0 100 0 | O 84%, Se 16%; stretches Se–O out of phase |
| 750.4 | 13.3 | A (∥ b) | 353 | 2.2 | 0 100 0 | O 84%, Se 16%; stretches Se–O out of phase |
| 756.0 | 13.2 | A (∥ b) | 96.7 | 0.6 | 0 100 0 | O 81%, Se 19%; stretches Se–O out of phase |
| 769.3 | 13.0 | B (⊥ b) | 8.25 | 0.1 | 2 0 98 | O 81%, Se 19%; stretches Se–O out of phase |
| 795.8 | 12.6 | B (⊥ b) | 498 | 3.1 | 61 0 39 | O 89%; stretches Se–O symmetrically |
| 807.0 | 12.4 | A (∥ b) | 14.2 | 0.1 | 0 100 0 | O 90%; stretches Se–O symmetrically |
| 812.3 | 12.3 | A (∥ b) | 11.9 | 0.1 | 0 100 0 | O 89%; stretches Se–O symmetrically |
| 820.0 | 12.2 | B (⊥ b) | 5.57 | 0.0 | 84 0 16 | O 89%; stretches Se–O symmetrically |
| 825.3 | 12.1 | B (⊥ b) | 53.6 | 0.3 | 56 0 44 | O 88%; stretches Se–O |
| 827.1 | 12.1 | B (⊥ b) | 167 | 1.0 | 64 0 36 | O 88%; stretches Se–O |
| 827.4 | 12.1 | A (∥ b) | 3.45 | 0.0 | 0 100 0 | O 89%; stretches Se–O symmetrically |
| 830.3 | 12.0 | A (∥ b) | 1.81 | 0.0 | 0 100 0 | O 87%; stretches Se–O |

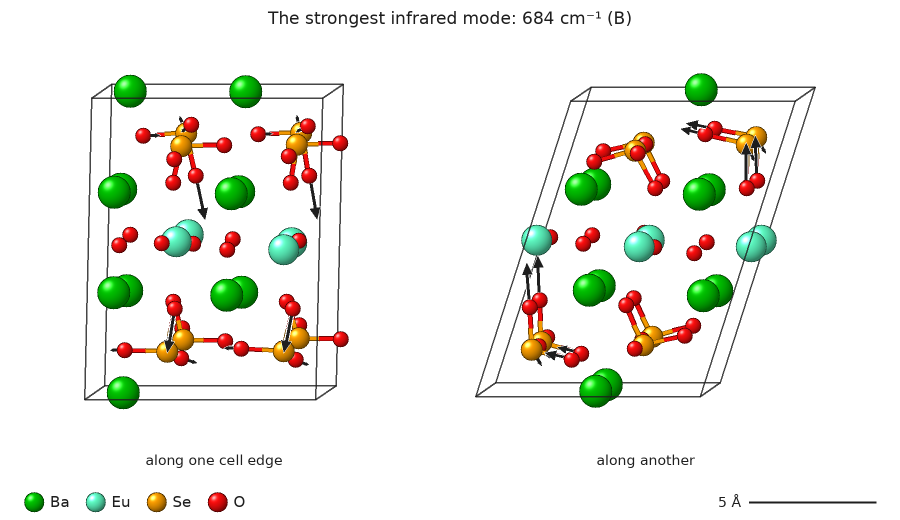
The strongest infrared mode of polymorph S1 of Ba5Eu2Se4O16, at 684 cm⁻¹ (B). Its kinetic energy and motion: O 83%, Se 17%; stretches Se–O out of phase. The arrows give the atoms' displacements, much enlarged and seen along two edges of the cell. Those under 15% of the largest are left out.

## The spectrum

A line's oscillator tensor is S(αβ) = 4π(e²/4πε₀) p(α) p(β)/V, with e²/4πε₀ = 14.400 eV Å and V = 945.52 Å³, times 521.47² to put it in cm⁻². With ε∞, from the permittivity's run, in the last row:

| cm⁻¹ | S xx | yy | zz | yz | xz | xy |
| --- | --- | --- | --- | --- | --- | --- |
| 36.3 | 0 | 99 | 0 | 0 | 0 | 0 |
| 47.3 | 2855 | 0 | 0 | 0 | 16 | 0 |
| 50.8 | 0 | 91 | 0 | 0 | 0 | 0 |
| 54.1 | 204 | 0 | 33 | 0 | -82 | 0 |
| 56.3 | 0 | 1613 | 0 | 0 | 0 | 0 |
| 58.1 | 283 | 0 | 20 | 0 | -76 | 0 |
| 58.3 | 0 | 3750 | 0 | 0 | 0 | 0 |
| 60.7 | 17 | 0 | 0 | 0 | -1 | 0 |
| 64.8 | 0 | 1122 | 0 | 0 | 0 | 0 |
| 65.9 | 0 | 0 | 0 | 0 | 0 | 0 |
| 67.0 | 0 | 125 | 0 | 0 | 0 | 0 |
| 68.0 | 75 | 0 | 60 | 0 | -67 | 0 |
| 69.0 | 1394 | 0 | 339 | 0 | -688 | 0 |
| 73.3 | 0 | 1316 | 0 | 0 | 0 | 0 |
| 74.4 | 0 | 4 | 0 | 0 | 0 | 0 |
| 74.9 | 13 | 0 | 13 | 0 | -13 | 0 |
| 78.2 | 0 | 251 | 0 | 0 | 0 | 0 |
| 78.4 | 1631 | 0 | 1 | 0 | 47 | 0 |
| 80.2 | 261 | 0 | 263 | 0 | -262 | 0 |
| 82.5 | 0 | 146 | 0 | 0 | 0 | 0 |
| 82.9 | 1593 | 0 | 7 | 0 | 104 | 0 |
| 83.4 | 0 | 95 | 0 | 0 | 0 | 0 |
| 85.4 | 334 | 0 | 5 | 0 | 40 | 0 |
| 87.5 | 0 | 9 | 0 | 0 | 0 | 0 |
| 88.2 | 1842 | 0 | 163 | 0 | 548 | 0 |
| 90.9 | 3787 | 0 | 210 | 0 | 891 | 0 |
| 91.2 | 0 | 557 | 0 | 0 | 0 | 0 |
| 93.1 | 0 | 39 | 0 | 0 | 0 | 0 |
| 95.8 | 2627 | 0 | 242 | 0 | -797 | 0 |
| 97.5 | 0 | 11 | 0 | 0 | 0 | 0 |
| 98.7 | 719 | 0 | 18410 | 0 | 3638 | 0 |
| 99.7 | 0 | 969 | 0 | 0 | 0 | 0 |
| 101.8 | 614 | 0 | 50 | 0 | 176 | 0 |
| 103.9 | 0 | 2 | 0 | 0 | 0 | 0 |
| 104.8 | 1962 | 0 | 547 | 0 | -1036 | 0 |
| 107.5 | 0 | 94 | 0 | 0 | 0 | 0 |
| 109.3 | 0 | 32 | 0 | 0 | 0 | 0 |
| 109.9 | 320 | 0 | 2625 | 0 | -917 | 0 |
| 111.8 | 0 | 21 | 0 | 0 | 0 | 0 |
| 116.4 | 0 | 2317 | 0 | 0 | 0 | 0 |
| 117.1 | 28 | 0 | 803 | 0 | 151 | 0 |
| 118.3 | 3787 | 0 | 2219 | 0 | 2899 | 0 |
| 119.0 | 0 | 3483 | 0 | 0 | 0 | 0 |
| 125.7 | 21365 | 0 | 71 | 0 | -1231 | 0 |
| 126.0 | 0 | 14664 | 0 | 0 | 0 | 0 |
| 129.2 | 0 | 9912 | 0 | 0 | 0 | 0 |
| 131.6 | 0 | 7533 | 0 | 0 | 0 | 0 |
| 134.5 | 3471 | 0 | 2 | 0 | -79 | 0 |
| 136.2 | 0 | 6796 | 0 | 0 | 0 | 0 |
| 137.2 | 882 | 0 | 31 | 0 | 164 | 0 |
| 138.8 | 799 | 0 | 826 | 0 | -812 | 0 |
| 142.4 | 0 | 3561 | 0 | 0 | 0 | 0 |
| 143.6 | 1061 | 0 | 10857 | 0 | -3393 | 0 |
| 144.3 | 0 | 1557 | 0 | 0 | 0 | 0 |
| 145.3 | 0 | 0 | 17006 | 0 | 52 | 0 |
| 148.0 | 1139 | 0 | 1386 | 0 | -1256 | 0 |
| 150.5 | 0 | 0 | 0 | 0 | 0 | 0 |
| 151.9 | 561 | 0 | 2926 | 0 | 1282 | 0 |
| 153.0 | 0 | 807 | 0 | 0 | 0 | 0 |
| 154.1 | 0 | 305 | 0 | 0 | 0 | 0 |
| 156.8 | 530 | 0 | 2208 | 0 | 1082 | 0 |
| 157.4 | 3121 | 0 | 4014 | 0 | 3540 | 0 |
| 160.9 | 0 | 38 | 0 | 0 | 0 | 0 |
| 161.9 | 1313 | 0 | 2650 | 0 | 1865 | 0 |
| 162.5 | 0 | 262 | 0 | 0 | 0 | 0 |
| 165.4 | 576 | 0 | 1821 | 0 | 1024 | 0 |
| 166.3 | 0 | 14 | 0 | 0 | 0 | 0 |
| 167.0 | 1229 | 0 | 3176 | 0 | 1975 | 0 |
| 171.5 | 1756 | 0 | 10582 | 0 | 4310 | 0 |
| 173.3 | 0 | 1095 | 0 | 0 | 0 | 0 |
| 174.9 | 1810 | 0 | 1604 | 0 | 1704 | 0 |
| 179.6 | 2571 | 0 | 45 | 0 | -339 | 0 |
| 184.7 | 334 | 0 | 2080 | 0 | -834 | 0 |
| 184.8 | 0 | 52 | 0 | 0 | 0 | 0 |
| 187.0 | 0 | 15375 | 0 | 0 | 0 | 0 |
| 189.3 | 0 | 1527 | 0 | 0 | 0 | 0 |
| 191.8 | 507 | 0 | 101 | 0 | -226 | 0 |
| 195.4 | 0 | 1493 | 0 | 0 | 0 | 0 |
| 201.1 | 0 | 6330 | 0 | 0 | 0 | 0 |
| 201.3 | 9652 | 0 | 9 | 0 | -291 | 0 |
| 202.5 | 0 | 1884 | 0 | 0 | 0 | 0 |
| 206.7 | 4540 | 0 | 1 | 0 | 63 | 0 |
| 206.9 | 0 | 82224 | 0 | 0 | 0 | 0 |
| 212.2 | 65461 | 0 | 696 | 0 | -6748 | 0 |
| 215.1 | 1946 | 0 | 736 | 0 | -1197 | 0 |
| 216.9 | 21576 | 0 | 44 | 0 | -977 | 0 |
| 219.8 | 0 | 12082 | 0 | 0 | 0 | 0 |
| 222.0 | 1111 | 0 | 410 | 0 | -675 | 0 |
| 226.3 | 0 | 2646 | 0 | 0 | 0 | 0 |
| 227.6 | 829 | 0 | 126 | 0 | -323 | 0 |
| 233.1 | 0 | 112 | 0 | 0 | 0 | 0 |
| 234.0 | 0 | 7206 | 0 | 0 | 0 | 0 |
| 234.4 | 14451 | 0 | 166 | 0 | -1547 | 0 |
| 237.3 | 5305 | 0 | 14508 | 0 | 8773 | 0 |
| 238.0 | 0 | 1829 | 0 | 0 | 0 | 0 |
| 244.8 | 0 | 15929 | 0 | 0 | 0 | 0 |
| 251.3 | 185 | 0 | 1721 | 0 | 564 | 0 |
| 253.4 | 0 | 14 | 0 | 0 | 0 | 0 |
| 271.3 | 0 | 1122 | 0 | 0 | 0 | 0 |
| 285.9 | 347 | 0 | 122 | 0 | 205 | 0 |
| 300.3 | 1717 | 0 | 15046 | 0 | 5082 | 0 |
| 321.8 | 7794 | 0 | 93797 | 0 | -27039 | 0 |
| 341.3 | 0 | 2192 | 0 | 0 | 0 | 0 |
| 344.0 | 0 | 11286 | 0 | 0 | 0 | 0 |
| 353.7 | 15589 | 0 | 408 | 0 | 2522 | 0 |
| 355.0 | 16827 | 0 | 1009 | 0 | 4120 | 0 |
| 355.4 | 0 | 15710 | 0 | 0 | 0 | 0 |
| 359.2 | 0 | 47661 | 0 | 0 | 0 | 0 |
| 362.0 | 1347 | 0 | 143 | 0 | 439 | 0 |
| 369.4 | 0 | 41963 | 0 | 0 | 0 | 0 |
| 378.2 | 0 | 9807 | 0 | 0 | 0 | 0 |
| 378.2 | 302 | 0 | 873 | 0 | -513 | 0 |
| 379.2 | 2580 | 0 | 1405 | 0 | -1904 | 0 |
| 381.0 | 0 | 9354 | 0 | 0 | 0 | 0 |
| 383.3 | 0 | 22058 | 0 | 0 | 0 | 0 |
| 384.4 | 0 | 47 | 0 | 0 | 0 | 0 |
| 386.6 | 54 | 0 | 52 | 0 | -53 | 0 |
| 388.5 | 8792 | 0 | 114 | 0 | 1003 | 0 |
| 388.9 | 0 | 827 | 0 | 0 | 0 | 0 |
| 390.1 | 350 | 0 | 75 | 0 | -162 | 0 |
| 395.1 | 0 | 2977 | 0 | 0 | 0 | 0 |
| 396.3 | 38254 | 0 | 644 | 0 | 4964 | 0 |
| 398.8 | 0 | 908 | 0 | 0 | 0 | 0 |
| 401.9 | 107368 | 0 | 797 | 0 | 9248 | 0 |
| 428.7 | 0 | 1 | 0 | 0 | 0 | 0 |
| 431.6 | 19479 | 0 | 6996 | 0 | -11674 | 0 |
| 432.9 | 0 | 4923 | 0 | 0 | 0 | 0 |
| 440.2 | 99 | 0 | 82 | 0 | 90 | 0 |
| 441.8 | 47 | 0 | 4032 | 0 | -437 | 0 |
| 442.7 | 0 | 19709 | 0 | 0 | 0 | 0 |
| 448.5 | 284 | 0 | 1578 | 0 | -669 | 0 |
| 449.3 | 0 | 4535 | 0 | 0 | 0 | 0 |
| 518.2 | 38 | 0 | 33 | 0 | 35 | 0 |
| 551.2 | 0 | 4081 | 0 | 0 | 0 | 0 |
| 580.8 | 5 | 0 | 39 | 0 | 14 | 0 |
| 682.2 | 0 | 412 | 0 | 0 | 0 | 0 |
| 684.3 | 48889 | 0 | 142487 | 0 | 83463 | 0 |
| 693.8 | 2585 | 0 | 60154 | 0 | 12470 | 0 |
| 695.9 | 0 | 1033 | 0 | 0 | 0 | 0 |
| 709.5 | 0 | 103083 | 0 | 0 | 0 | 0 |
| 716.8 | 17598 | 0 | 31 | 0 | 734 | 0 |
| 721.5 | 305 | 0 | 510 | 0 | 394 | 0 |
| 723.4 | 68486 | 0 | 979 | 0 | 8189 | 0 |
| 727.8 | 0 | 30217 | 0 | 0 | 0 | 0 |
| 734.4 | 0 | 15598 | 0 | 0 | 0 | 0 |
| 740.8 | 37747 | 0 | 2982 | 0 | 10610 | 0 |
| 741.7 | 394 | 0 | 1934 | 0 | 873 | 0 |
| 746.3 | 0 | 16035 | 0 | 0 | 0 | 0 |
| 750.4 | 0 | 37660 | 0 | 0 | 0 | 0 |
| 756.0 | 0 | 10328 | 0 | 0 | 0 | 0 |
| 769.3 | 17 | 0 | 863 | 0 | -122 | 0 |
| 795.8 | 32428 | 0 | 20756 | 0 | -25943 | 0 |
| 807.0 | 0 | 1516 | 0 | 0 | 0 | 0 |
| 812.3 | 0 | 1271 | 0 | 0 | 0 | 0 |
| 820.0 | 499 | 0 | 95 | 0 | -218 | 0 |
| 825.3 | 3220 | 0 | 2499 | 0 | -2837 | 0 |
| 827.1 | 11361 | 0 | 6446 | 0 | -8558 | 0 |
| 827.4 | 0 | 369 | 0 | 0 | 0 | 0 |
| 830.3 | 0 | 193 | 0 | 0 | 0 | 0 |
| ε∞ | 3.394 | 3.432 | 3.167 | 0.000 | 0.083 | 0.000 |

Each line is a damped oscillator, which adds S/(ω₀² − ω² − iγω) to ε∞. A harmonic calculation gives no γ, so for drawing and tabulating the curves it is set to 3 cm⁻¹ plus 2% of ω₀, which is a setting and not a result. The peaks' heights rest on that, and their areas don't. With the complex index N = √ε, the reflectivity at normal incidence is |(N − 1)/(N + 1)|² and the absorption coefficient is 4πω Im N, with ω in cm⁻¹. Where a line is strong enough for its longitudinal frequency to lie well above it compared with the damping, the real part of the permittivity along its polarisation is negative over much of the range between the two, so light of that polarisation is strongly reflected there (a reststrahlen band), with a peak reflectivity that depends on the assumed damping. The permittivity has off-diagonal entries, which mix the polarisations, so these curves from its diagonal are approximate.

| cm⁻¹ | ε xx (real, imaginary) | ε yy (real, imaginary) | ε zz (real, imaginary) | Reflectivity along x, y, z (%) | Mean absorption (cm⁻¹) |
| --- | --- | --- | --- | --- | --- |
| 10 | 14.26, 0.06 | 14.34, 0.05 | 10.39, 0.02 | 33.8 33.9 27.7 | 0.719 |
| 20 | 14.65, 0.13 | 14.67, 0.11 | 10.52, 0.05 | 34.3 34.3 27.9 | 3.29 |
| 30 | 15.56, 0.30 | 15.41, 0.26 | 10.74, 0.08 | 35.5 35.3 28.3 | 10.4 |
| 40 | 18.26, 1.25 | 16.23, 0.60 | 11.10, 0.12 | 38.6 36.3 29.0 | 39.9 |
| 50 | 8.30, 5.70 | 20.28, 2.25 | 11.70, 0.22 | 29.2 40.7 30.0 | 256 |
| 60 | 13.31, 1.77 | 5.52, 11.64 | 12.45, 0.39 | 32.7 39.2 31.2 | 557 |
| 70 | 14.03, 5.05 | 11.20, 2.94 | 12.95, 1.50 | 35.3 30.2 32.1 | 383 |
| 80 | 16.10, 6.95 | 11.41, 1.75 | 15.41, 1.68 | 38.6 29.9 35.5 | 442 |
| 90 | 14.36, 12.67 | 14.40, 1.93 | 21.04, 3.98 | 42.2 34.2 41.7 | 842 |
| 100 | 9.71, 5.76 | 15.68, 2.99 | -3.52, 29.99 | 31.0 36.1 62.1 | 2250 |
| 110 | 12.96, 3.62 | 20.47, 2.72 | 4.16, 7.41 | 33.1 41.0 30.7 | 1046 |
| 120 | 18.51, 10.89 | 23.18, 12.11 | 5.09, 4.57 | 43.1 46.4 23.2 | 1695 |
| 130 | -2.78, 11.33 | 4.42, 29.62 | 11.65, 2.33 | 50.0 57.7 30.5 | 3593 |
| 140 | 2.65, 4.77 | -0.53, 9.49 | 22.39, 12.09 | 23.2 42.5 46.0 | 2733 |
| 150 | 6.74, 3.36 | 3.27, 3.14 | -3.45, 12.88 | 23.0 16.7 52.7 | 2715 |
| 160 | 7.38, 4.64 | 7.73, 1.81 | 0.07, 9.04 | 26.3 23.0 40.3 | 2184 |
| 170 | 9.38, 4.06 | 12.20, 2.16 | 0.66, 11.94 | 28.4 31.3 44.1 | 2374 |
| 180 | 9.80, 4.28 | 17.76, 4.23 | -2.97, 3.06 | 29.2 38.8 53.2 | 2315 |
| 190 | 14.68, 3.14 | 12.63, 11.54 | -0.65, 1.39 | 35.0 40.3 31.2 | 2348 |
| 200 | 22.68, 11.38 | 27.81, 18.71 | 1.74, 0.69 | 45.8 51.4 3.3 | 2603 |
| 210 | 27.06, 37.72 | -22.81, 33.86 | 3.52, 1.03 | 59.3 74.9 10.4 | 7938 |
| 220 | -17.98, 17.76 | -8.91, 12.66 | 4.23, 1.14 | 74.6 63.9 12.9 | 7757 |
| 230 | -3.81, 7.69 | -3.62, 5.96 | 6.55, 2.21 | 51.2 50.9 20.8 | 5025 |
| 240 | -8.76, 5.82 | -1.67, 6.50 | 0.34, 5.64 | 72.0 41.7 31.5 | 6818 |
| 250 | -3.62, 1.57 | -6.12, 4.08 | 2.57, 1.73 | 71.9 68.3 9.8 | 5291 |
| 260 | -0.95, 0.82 | -2.01, 1.23 | 3.62, 0.71 | 48.5 60.3 10.2 | 2954 |
| 270 | 0.79, 0.59 | 0.15, 1.14 | 5.03, 0.60 | 2.6 14.2 14.9 | 1299 |
| 280 | 2.13, 0.54 | 1.31, 0.63 | 6.53, 0.81 | 4.2 2.1 19.4 | 714 |
| 290 | 3.16, 0.61 | 2.61, 0.51 | 8.73, 1.70 | 8.3 6.0 25.0 | 746 |
| 300 | 4.03, 1.14 | 3.76, 0.51 | 9.14, 7.03 | 12.3 10.5 32.2 | 1891 |
| 310 | 4.99, 0.88 | 4.95, 0.60 | 11.25, 5.34 | 15.0 14.6 32.3 | 1436 |
| 320 | 6.00, 2.79 | 6.39, 0.82 | 11.75, 27.50 | 20.5 19.0 54.4 | 5000 |
| 330 | 5.29, 1.37 | 8.46, 1.46 | -11.08, 7.82 | 16.5 24.3 73.5 | 5606 |
| 340 | 7.62, 1.61 | 11.48, 4.53 | -4.85, 2.12 | 22.6 31.8 74.0 | 4555 |
| 350 | 10.39, 5.94 | 12.53, 7.80 | -2.03, 1.18 | 32.0 36.2 61.5 | 5021 |
| 360 | 2.84, 5.23 | 4.17, 18.65 | -0.90, 0.81 | 24.7 49.3 47.4 | 7551 |
| 370 | 6.38, 2.51 | -1.57, 15.80 | 0.20, 0.59 | 20.9 51.9 11.6 | 6040 |
| 380 | 10.20, 4.16 | -3.39, 11.69 | 0.58, 0.88 | 29.7 51.7 6.3 | 6227 |
| 390 | 14.47, 10.63 | -6.74, 4.98 | 1.04, 0.49 | 40.4 67.6 1.4 | 7032 |
| 400 | 4.37, 28.57 | -4.00, 2.17 | 1.42, 0.53 | 57.1 68.2 1.9 | 9701 |
| 410 | -12.05, 9.34 | -1.77, 1.09 | 1.80, 0.35 | 73.1 59.4 2.5 | 8955 |
| 420 | -5.43, 3.46 | -0.07, 0.98 | 2.41, 0.49 | 68.0 19.0 5.2 | 5839 |
| 430 | -3.00, 4.88 | 1.39, 1.91 | 2.60, 1.60 | 48.5 10.2 9.3 | 5879 |
| 440 | -4.11, 2.03 | 1.26, 4.04 | 1.75, 1.37 | 70.3 22.4 6.7 | 6984 |
| 450 | -2.38, 0.90 | -1.80, 2.63 | 1.40, 0.75 | 72.1 43.1 2.9 | 6515 |
| 460 | -1.26, 0.53 | -0.89, 0.82 | 1.78, 0.27 | 67.6 46.9 2.3 | 4383 |
| 470 | -0.49, 0.37 | -0.01, 0.41 | 2.11, 0.16 | 53.1 22.2 3.5 | 2474 |
| 480 | 0.08, 0.28 | 0.56, 0.27 | 2.35, 0.12 | 19.8 2.6 4.4 | 1085 |
| 490 | 0.53, 0.22 | 0.99, 0.21 | 2.54, 0.10 | 2.8 0.3 5.2 | 590 |
| 500 | 0.91, 0.19 | 1.33, 0.17 | 2.70, 0.09 | 0.3 0.6 5.9 | 424 |
| 510 | 1.22, 0.16 | 1.62, 0.16 | 2.85, 0.09 | 0.4 1.5 6.6 | 346 |
| 520 | 1.49, 0.15 | 1.88, 0.15 | 2.99, 0.09 | 1.1 2.5 7.2 | 310 |
| 530 | 1.73, 0.13 | 2.14, 0.17 | 3.13, 0.09 | 1.9 3.6 7.7 | 294 |
| 540 | 1.95, 0.12 | 2.41, 0.26 | 3.26, 0.09 | 2.8 4.8 8.3 | 345 |
| 550 | 2.15, 0.12 | 2.43, 0.62 | 3.40, 0.10 | 3.6 5.5 8.8 | 606 |
| 560 | 2.34, 0.12 | 2.27, 0.31 | 3.54, 0.10 | 4.4 4.3 9.4 | 391 |
| 570 | 2.53, 0.12 | 2.52, 0.17 | 3.70, 0.12 | 5.2 5.2 10.0 | 286 |
| 580 | 2.71, 0.12 | 2.73, 0.14 | 3.86, 0.14 | 6.0 6.1 10.6 | 273 |
| 590 | 2.89, 0.13 | 2.92, 0.13 | 4.05, 0.16 | 6.8 6.9 11.3 | 281 |
| 600 | 3.08, 0.14 | 3.11, 0.13 | 4.26, 0.19 | 7.6 7.7 12.1 | 306 |
| 610 | 3.29, 0.16 | 3.30, 0.14 | 4.52, 0.23 | 8.4 8.4 13.0 | 348 |
| 620 | 3.51, 0.18 | 3.51, 0.16 | 4.84, 0.29 | 9.3 9.3 14.1 | 411 |
| 630 | 3.77, 0.22 | 3.73, 0.19 | 5.25, 0.40 | 10.3 10.1 15.5 | 508 |
| 640 | 4.09, 0.29 | 3.99, 0.23 | 5.80, 0.57 | 11.5 11.1 17.2 | 663 |
| 650 | 4.49, 0.41 | 4.30, 0.29 | 6.61, 0.91 | 13.0 12.3 19.6 | 931 |
| 660 | 5.07, 0.67 | 4.69, 0.38 | 7.87, 1.64 | 15.1 13.6 23.2 | 1463 |
| 670 | 5.92, 1.39 | 5.21, 0.56 | 9.92, 3.78 | 18.2 15.4 28.9 | 2792 |
| 680 | 6.19, 3.83 | 5.94, 0.92 | 10.28, 11.31 | 22.9 17.8 39.0 | 7145 |
| 690 | 2.96, 3.71 | 7.05, 1.75 | -0.95, 12.84 | 18.8 21.4 47.9 | 11274 |
| 700 | 3.79, 2.23 | 8.45, 4.34 | -4.60, 6.12 | 14.3 27.3 55.6 | 11002 |
| 710 | 5.38, 3.25 | 4.33, 9.30 | -2.66, 2.38 | 20.3 35.2 54.5 | 12373 |
| 720 | 4.21, 6.75 | 1.42, 5.47 | -1.11, 1.33 | 29.0 27.8 42.0 | 12105 |
| 730 | 0.26, 5.25 | 1.26, 5.29 | -0.18, 0.93 | 30.6 27.5 22.2 | 11540 |
| 740 | -0.10, 4.40 | 1.02, 4.50 | 0.36, 0.89 | 29.6 25.1 9.4 | 10499 |
| 750 | -0.83, 2.20 | -0.36, 5.33 | 0.64, 0.59 | 31.6 33.5 3.7 | 10334 |
| 760 | 0.19, 1.09 | -1.89, 2.83 | 1.10, 0.44 | 13.3 43.3 1.1 | 7988 |
| 770 | 1.05, 0.81 | -0.99, 1.21 | 1.48, 0.46 | 3.2 40.9 1.8 | 5440 |
| 780 | 1.78, 0.95 | -0.17, 0.67 | 1.86, 0.58 | 4.6 24.7 3.3 | 3965 |
| 790 | 2.16, 1.88 | 0.39, 0.46 | 2.08, 1.19 | 9.9 6.4 6.3 | 4356 |
| 800 | 0.71, 2.08 | 0.79, 0.39 | 1.15, 1.33 | 14.1 1.4 6.7 | 5463 |
| 810 | 0.82, 1.05 | 0.99, 0.39 | 1.22, 0.66 | 5.8 0.9 2.2 | 3360 |
| 820 | 1.25, 1.05 | 1.14, 0.28 | 1.51, 0.65 | 4.6 0.5 2.6 | 2838 |
| 830 | 0.85, 1.07 | 1.31, 0.20 | 1.28, 0.66 | 5.9 0.7 2.3 | 3062 |
| 840 | 0.92, 0.50 | 1.47, 0.15 | 1.35, 0.31 | 1.6 1.0 1.0 | 1567 |
| 850 | 1.20, 0.27 | 1.61, 0.11 | 1.54, 0.18 | 0.6 1.5 1.3 | 850 |
| 860 | 1.42, 0.18 | 1.73, 0.09 | 1.68, 0.12 | 0.9 1.9 1.7 | 566 |
| 870 | 1.58, 0.13 | 1.83, 0.08 | 1.80, 0.09 | 1.4 2.3 2.1 | 422 |
| 880 | 1.71, 0.10 | 1.92, 0.07 | 1.89, 0.07 | 1.8 2.6 2.5 | 336 |
| 890 | 1.82, 0.09 | 2.00, 0.06 | 1.97, 0.06 | 2.2 3.0 2.8 | 279 |
| 900 | 1.91, 0.07 | 2.07, 0.05 | 2.04, 0.05 | 2.6 3.3 3.1 | 237 |
| 910 | 1.99, 0.06 | 2.14, 0.05 | 2.10, 0.05 | 2.9 3.5 3.3 | 206 |
| 920 | 2.07, 0.05 | 2.19, 0.04 | 2.15, 0.04 | 3.2 3.8 3.6 | 182 |
| 930 | 2.13, 0.05 | 2.25, 0.04 | 2.19, 0.04 | 3.5 4.0 3.8 | 162 |
| 940 | 2.18, 0.04 | 2.29, 0.04 | 2.24, 0.03 | 3.7 4.2 3.9 | 146 |
| 950 | 2.24, 0.04 | 2.34, 0.03 | 2.28, 0.03 | 3.9 4.4 4.1 | 133 |
| 960 | 2.28, 0.04 | 2.38, 0.03 | 2.31, 0.03 | 4.1 4.5 4.3 | 121 |
| 970 | 2.33, 0.03 | 2.42, 0.03 | 2.35, 0.02 | 4.3 4.7 4.4 | 112 |

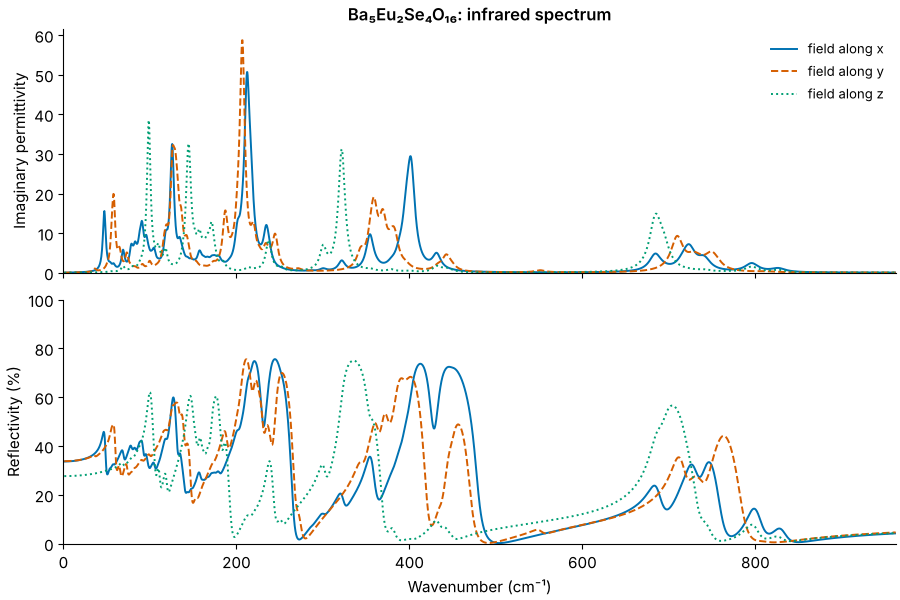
The imaginary permittivity (top) and the reflectivity at normal incidence (bottom) of polymorph S1 of Ba5Eu2Se4O16, for light polarised along each Cartesian axis. Each line has an assumed width of 3 cm⁻¹ plus 2% of its frequency.

Without damping, the widest bands of negative permittivity are 432–479 cm⁻¹ along x; 756–784 cm⁻¹ along y; 322–353 cm⁻¹ along z.

## Error bars

The whole strength is 16281 ± 5 km/mol per formula unit. Worked out again, it changes by 4.6 with the field's response from the other k-mesh.

The error bars are numerical, and rounded up. They leave out the functional's own error, which is usually the larger, and all effects of temperature.

## Limits

Widths are assumed. Overtones, combinations, free carriers and the shifts that a powder's grains cause are left out.
